# The melt: density, structure, diffusion, conductivity and viscosity: CsZnCuF4, polymorph S1

The nominal charges in CsZnCuF4 are Cs +1, Zn +2, Cu +1 and F -1.

Classical molecular dynamics of the melt in a learned interatomic potential, with diffusion from mean squared displacements and viscosity from the Green–Kubo relation. A melt has no memory of a polymorph, so this holds for the composition. The box holds 224 atoms for 82 ps, so the melt cannot part into two liquids or lose a gas as a real one might, and diffusion in so small a box is somewhat too slow. The nuclei are classical, and the potential has no explicit electrons.

A box of 224 atoms was melted at 1320 K and drawn out into a cube. Copies were run at 1.05, 1.2 and 1.35 times 840 K, from which a slab of polymorph S1 showed signs of melting beside its melt in the runs on the crystal. The melting point may lie well below that. Each settled for 12 ps and was measured for 20 ps at zero pressure, and then ran for 50 ps at its mean volume with a weak thermostat. The time step was 2 fs.

A run is left out if it swelled to over 2.5 times the volume of the crystal at rest, as when something boils off, or if its volume drifted steadily by over 6% from the first three tenths of the measured stretch to the last three. So is any run hotter than one that swelled.

| T (K) | Volume over the crystal's | Drift (%) | Kept |
| --- | --- | --- | --- |
| 880 | 1.34 ± 0.03 | -2.5 | yes |
| 1010 | 1.36 ± 0.01 | 0.7 | yes |
| 1130 | 1.41 ± 0.04 | -6.5 | no |

## Density and heat capacity

The enthalpy is measured from the crystal at rest, whose volume is 16.54 Å³ per atom. Errors are from five blocks, and are doubled, since a melt's blocks are correlated. The density is 1.66054 × 48.261/V, where 48.261 is the mean atomic mass.

| T set (K) | T found (K) | Enthalpy (meV/atom) | V (Å³/atom) | Density (g/cm³) |
| --- | --- | --- | --- | --- |
| 880 | 895 | 346.7 ± 1.4 | 22.21 ± 0.49 | 3.608 ± 0.080 |
| 1010 | 1008 | 383.7 ± 8.4 | 22.42 ± 0.12 | 3.574 ± 0.019 |

A melt that is still settling, or boiling, shows a drift. These are successive tenths of each measured stretch, as the enthalpy and V.

| Tenth | 880 K | 1010 K |
| --- | --- | --- |
| 1 | 352.8, 21.89 | 396.2, 22.07 |
| 2 | 344.4, 22.09 | 386.4, 22.41 |
| 3 | 345.0, 22.84 | 380.3, 22.53 |
| 4 | 347.6, 22.65 | 389.6, 22.23 |
| 5 | 351.1, 22.98 | 388.9, 22.27 |
| 6 | 344.7, 22.15 | 394.4, 22.57 |
| 7 | 350.1, 22.34 | 386.1, 22.62 |
| 8 | 341.2, 22.44 | 377.8, 22.61 |
| 9 | 341.3, 21.53 | 364.4, 22.49 |
| 10 | 348.3, 21.19 | 372.8, 22.40 |

A straight line's slope is Σ (T − T̄) y / Σ (T − T̄)², with the temperatures found, and its error is from the points' errors or their scatter, whichever is larger. With y = ln V the expansion is 0.54/6384 = 85 ± 202 × 10⁻⁶/K, and with y the enthalpy the heat capacity is 2093/6384 = 0.3278 meV/K per atom, or 3.80 ± 0.87 k.

## Structure

g(r) is the density of one element's atoms at a distance r from another's, over their mean density. It was gathered in steps of 0.05 Å, and is printed in steps of 0.1 Å from the first that isn't empty.

At 880 K:

| r (Å) | F–F | F–Cu | F–Zn | F–Cs | Cu–Cu | Cu–Zn | Cu–Cs | Zn–Zn | Zn–Cs | Cs–Cs |
| --- | --- | --- | --- | --- | --- | --- | --- | --- | --- | --- |
| 1.65 | 0 | 0.32 | 0.06 | 0 | 0 | 0 | 0 | 0 | 0 | 0 |
| 1.75 | 0 | 3.95 | 2.30 | 0 | 0 | 0 | 0 | 0 | 0 | 0 |
| 1.85 | 0 | 6.84 | 9.55 | 0 | 0 | 0 | 0 | 0 | 0 | 0 |
| 1.95 | 0 | 4.33 | 11.32 | 0 | 0 | 0 | 0 | 0 | 0 | 0 |
| 2.05 | 0 | 1.91 | 7.05 | 0 | 0 | 0 | 0 | 0 | 0 | 0 |
| 2.15 | 0 | 0.97 | 3.34 | 0 | 0 | 0 | 0 | 0 | 0 | 0 |
| 2.25 | 0.03 | 0.73 | 1.54 | 0 | 0.18 | 0 | 0 | 0 | 0 | 0 |
| 2.35 | 0.16 | 0.70 | 0.82 | 0.03 | 0.40 | 0 | 0 | 0 | 0 | 0 |
| 2.45 | 0.45 | 0.63 | 0.42 | 0.12 | 0.91 | 0.03 | 0 | 0.01 | 0 | 0 |
| 2.55 | 0.87 | 0.62 | 0.29 | 0.53 | 1.19 | 0.08 | 0 | 0.01 | 0 | 0 |
| 2.65 | 1.30 | 0.65 | 0.22 | 1.30 | 1.59 | 0.22 | 0 | 0.05 | 0 | 0 |
| 2.75 | 1.64 | 0.61 | 0.20 | 1.94 | 1.81 | 0.40 | 0.02 | 0.27 | 0 | 0 |
| 2.85 | 1.96 | 0.67 | 0.21 | 2.36 | 2.01 | 0.81 | 0.05 | 0.54 | 0 | 0 |
| 2.95 | 1.95 | 0.66 | 0.22 | 2.45 | 2.05 | 1.03 | 0.11 | 1.65 | 0.01 | 0 |
| 3.05 | 1.90 | 0.71 | 0.24 | 2.35 | 1.68 | 1.52 | 0.34 | 1.95 | 0.03 | 0 |
| 3.15 | 1.82 | 0.71 | 0.23 | 2.05 | 1.68 | 1.75 | 0.43 | 2.41 | 0.09 | 0.01 |
| 3.25 | 1.55 | 0.75 | 0.29 | 1.66 | 2.00 | 1.96 | 0.74 | 2.45 | 0.23 | 0.01 |
| 3.35 | 1.37 | 0.75 | 0.34 | 1.45 | 1.51 | 1.89 | 0.90 | 2.46 | 0.44 | 0.04 |
| 3.45 | 1.31 | 0.75 | 0.39 | 1.24 | 1.61 | 1.88 | 1.31 | 2.31 | 0.85 | 0.08 |
| 3.55 | 1.20 | 0.83 | 0.46 | 1.08 | 1.34 | 1.77 | 1.52 | 2.29 | 1.26 | 0.17 |
| 3.65 | 1.21 | 0.83 | 0.55 | 0.99 | 1.40 | 1.66 | 1.64 | 2.05 | 1.65 | 0.27 |
| 3.75 | 1.10 | 0.89 | 0.63 | 0.96 | 1.32 | 1.39 | 1.83 | 1.80 | 2.10 | 0.41 |
| 3.85 | 0.92 | 0.91 | 0.68 | 0.81 | 1.12 | 1.10 | 1.78 | 1.37 | 2.26 | 0.69 |
| 3.95 | 0.84 | 0.96 | 0.79 | 0.77 | 1.07 | 0.94 | 1.89 | 0.95 | 2.46 | 0.93 |
| 4.05 | 0.77 | 0.97 | 0.88 | 0.74 | 0.91 | 0.88 | 1.85 | 0.69 | 2.50 | 0.97 |
| 4.15 | 0.76 | 1.04 | 0.96 | 0.72 | 0.90 | 0.79 | 1.94 | 0.45 | 2.45 | 1.17 |
| 4.25 | 0.73 | 1.07 | 1.06 | 0.75 | 0.84 | 0.75 | 1.75 | 0.41 | 2.48 | 1.20 |
| 4.35 | 0.71 | 1.14 | 1.17 | 0.73 | 0.83 | 0.71 | 1.72 | 0.27 | 2.08 | 1.35 |
| 4.45 | 0.70 | 1.14 | 1.23 | 0.81 | 0.82 | 0.69 | 1.58 | 0.23 | 2.01 | 1.34 |
| 4.55 | 0.71 | 1.18 | 1.28 | 0.81 | 0.80 | 0.68 | 1.39 | 0.32 | 1.92 | 1.49 |
| 4.65 | 0.75 | 1.12 | 1.33 | 0.83 | 0.84 | 0.75 | 1.21 | 0.31 | 1.53 | 1.44 |
| 4.75 | 0.75 | 1.14 | 1.26 | 0.89 | 0.75 | 0.72 | 1.11 | 0.29 | 1.46 | 1.51 |
| 4.85 | 0.80 | 1.09 | 1.22 | 0.90 | 0.78 | 0.74 | 1.04 | 0.37 | 1.24 | 1.39 |
| 4.95 | 0.83 | 1.07 | 1.19 | 1.01 | 0.92 | 0.78 | 0.95 | 0.37 | 1.04 | 1.40 |
| 5.05 | 0.87 | 1.08 | 1.08 | 1.05 | 0.86 | 0.75 | 0.88 | 0.39 | 0.94 | 1.28 |
| 5.15 | 0.96 | 0.98 | 1.03 | 1.10 | 0.73 | 0.83 | 0.82 | 0.46 | 0.80 | 1.35 |
| 5.25 | 0.98 | 0.99 | 0.94 | 1.18 | 0.79 | 0.84 | 0.85 | 0.56 | 0.77 | 1.15 |
| 5.35 | 1.04 | 0.95 | 0.92 | 1.21 | 0.81 | 0.90 | 0.80 | 0.55 | 0.66 | 1.20 |
| 5.45 | 1.08 | 0.93 | 0.89 | 1.27 | 0.92 | 0.88 | 0.75 | 0.68 | 0.65 | 1.14 |
| 5.55 | 1.12 | 0.95 | 0.86 | 1.20 | 0.86 | 0.98 | 0.72 | 0.84 | 0.65 | 0.90 |
| 5.65 | 1.12 | 0.94 | 0.82 | 1.23 | 0.92 | 0.99 | 0.78 | 0.79 | 0.60 | 1.00 |
| 5.75 | 1.11 | 0.95 | 0.83 | 1.19 | 0.94 | 1.07 | 0.76 | 0.92 | 0.67 | 0.95 |
| 5.85 | 1.13 | 0.92 | 0.82 | 1.14 | 0.91 | 1.08 | 0.79 | 1.04 | 0.64 | 0.95 |
| 5.95 | 1.12 | 0.95 | 0.83 | 1.12 | 0.94 | 1.09 | 0.79 | 1.01 | 0.64 | 0.83 |

At 1010 K:

| r (Å) | F–F | F–Cu | F–Zn | F–Cs | Cu–Cu | Cu–Zn | Cu–Cs | Zn–Zn | Zn–Cs | Cs–Cs |
| --- | --- | --- | --- | --- | --- | --- | --- | --- | --- | --- |
| 1.55 | 0 | 0.01 | 0 | 0 | 0 | 0 | 0 | 0 | 0 | 0 |
| 1.65 | 0 | 0.35 | 0.11 | 0 | 0 | 0 | 0 | 0 | 0 | 0 |
| 1.75 | 0 | 3.92 | 2.70 | 0 | 0 | 0 | 0 | 0 | 0 | 0 |
| 1.85 | 0 | 6.68 | 9.98 | 0 | 0 | 0 | 0 | 0 | 0 | 0 |
| 1.95 | 0 | 4.31 | 10.60 | 0 | 0 | 0 | 0 | 0 | 0 | 0 |
| 2.05 | 0 | 2.05 | 6.59 | 0 | 0 | 0 | 0 | 0 | 0 | 0 |
| 2.15 | 0.01 | 1.17 | 3.21 | 0 | 0.03 | 0 | 0 | 0 | 0 | 0 |
| 2.25 | 0.05 | 0.81 | 1.59 | 0 | 0.24 | 0 | 0 | 0 | 0 | 0 |
| 2.35 | 0.18 | 0.76 | 0.87 | 0.03 | 0.51 | 0.02 | 0 | 0 | 0 | 0 |
| 2.45 | 0.45 | 0.65 | 0.51 | 0.19 | 1.17 | 0.07 | 0 | 0 | 0 | 0 |
| 2.55 | 0.87 | 0.63 | 0.33 | 0.61 | 1.19 | 0.14 | 0 | 0.02 | 0 | 0 |
| 2.65 | 1.29 | 0.65 | 0.30 | 1.31 | 1.79 | 0.23 | 0 | 0.11 | 0 | 0 |
| 2.75 | 1.64 | 0.59 | 0.23 | 1.95 | 1.69 | 0.53 | 0.03 | 0.40 | 0 | 0 |
| 2.85 | 1.91 | 0.61 | 0.26 | 2.29 | 1.86 | 0.84 | 0.07 | 0.74 | 0 | 0 |
| 2.95 | 1.98 | 0.63 | 0.24 | 2.41 | 1.89 | 1.12 | 0.22 | 1.32 | 0 | 0 |
| 3.05 | 1.91 | 0.67 | 0.26 | 2.21 | 1.64 | 1.40 | 0.35 | 1.88 | 0.03 | 0 |
| 3.15 | 1.77 | 0.72 | 0.27 | 1.96 | 1.53 | 1.63 | 0.59 | 1.96 | 0.14 | 0 |
| 3.25 | 1.59 | 0.69 | 0.31 | 1.66 | 1.78 | 1.73 | 0.77 | 2.51 | 0.30 | 0.02 |
| 3.35 | 1.40 | 0.72 | 0.41 | 1.46 | 1.70 | 1.87 | 1.14 | 2.39 | 0.52 | 0.05 |
| 3.45 | 1.32 | 0.75 | 0.44 | 1.23 | 1.51 | 1.64 | 1.26 | 2.32 | 0.76 | 0.08 |
| 3.55 | 1.24 | 0.79 | 0.54 | 1.07 | 1.54 | 1.73 | 1.50 | 2.48 | 1.23 | 0.19 |
| 3.65 | 1.24 | 0.79 | 0.57 | 1.01 | 1.32 | 1.53 | 1.72 | 2.66 | 1.59 | 0.32 |
| 3.75 | 1.07 | 0.81 | 0.64 | 0.91 | 1.18 | 1.30 | 1.71 | 2.07 | 1.83 | 0.59 |
| 3.85 | 0.94 | 0.89 | 0.75 | 0.85 | 1.10 | 1.00 | 1.94 | 1.54 | 2.28 | 0.72 |
| 3.95 | 0.84 | 0.92 | 0.82 | 0.82 | 0.89 | 0.99 | 1.97 | 1.24 | 2.43 | 0.76 |
| 4.05 | 0.77 | 0.99 | 0.99 | 0.76 | 0.99 | 0.82 | 1.86 | 0.93 | 2.38 | 0.98 |
| 4.15 | 0.78 | 0.98 | 1.04 | 0.78 | 0.88 | 0.76 | 1.86 | 0.66 | 2.28 | 1.24 |
| 4.25 | 0.71 | 1.07 | 1.14 | 0.78 | 0.88 | 0.67 | 1.81 | 0.52 | 2.27 | 1.30 |
| 4.35 | 0.73 | 1.06 | 1.25 | 0.75 | 0.84 | 0.66 | 1.77 | 0.43 | 2.03 | 1.34 |
| 4.45 | 0.73 | 1.13 | 1.27 | 0.80 | 0.79 | 0.65 | 1.55 | 0.42 | 1.98 | 1.37 |
| 4.55 | 0.73 | 1.15 | 1.31 | 0.79 | 0.87 | 0.65 | 1.37 | 0.42 | 1.74 | 1.40 |
| 4.65 | 0.76 | 1.10 | 1.33 | 0.82 | 0.71 | 0.66 | 1.29 | 0.37 | 1.59 | 1.48 |
| 4.75 | 0.80 | 1.10 | 1.29 | 0.85 | 0.77 | 0.68 | 1.16 | 0.43 | 1.34 | 1.40 |
| 4.85 | 0.82 | 1.06 | 1.24 | 0.91 | 0.84 | 0.71 | 1.04 | 0.49 | 1.19 | 1.26 |
| 4.95 | 0.85 | 1.02 | 1.17 | 0.98 | 0.81 | 0.68 | 0.94 | 0.51 | 1.05 | 1.36 |
| 5.05 | 0.89 | 1.02 | 1.12 | 1.02 | 0.90 | 0.67 | 0.93 | 0.57 | 0.95 | 1.22 |
| 5.15 | 0.95 | 0.98 | 1.03 | 1.10 | 0.81 | 0.74 | 0.91 | 0.60 | 0.84 | 1.33 |
| 5.25 | 1.00 | 0.96 | 0.99 | 1.13 | 0.90 | 0.83 | 0.80 | 0.62 | 0.84 | 1.09 |
| 5.35 | 1.04 | 0.98 | 0.93 | 1.17 | 0.78 | 0.79 | 0.78 | 0.70 | 0.74 | 1.12 |
| 5.45 | 1.09 | 0.95 | 0.90 | 1.21 | 0.89 | 0.91 | 0.76 | 0.75 | 0.71 | 1.07 |
| 5.55 | 1.10 | 0.95 | 0.86 | 1.22 | 0.91 | 0.94 | 0.72 | 0.81 | 0.66 | 1.11 |
| 5.65 | 1.12 | 0.93 | 0.86 | 1.22 | 0.89 | 0.96 | 0.78 | 0.96 | 0.64 | 0.97 |
| 5.75 | 1.12 | 0.93 | 0.82 | 1.24 | 0.96 | 1.00 | 0.77 | 0.98 | 0.69 | 1.02 |
| 5.85 | 1.12 | 0.92 | 0.82 | 1.17 | 0.89 | 1.05 | 0.82 | 0.93 | 0.66 | 0.85 |
| 5.95 | 1.11 | 0.93 | 0.85 | 1.10 | 0.99 | 1.05 | 0.82 | 1.10 | 0.70 | 0.89 |

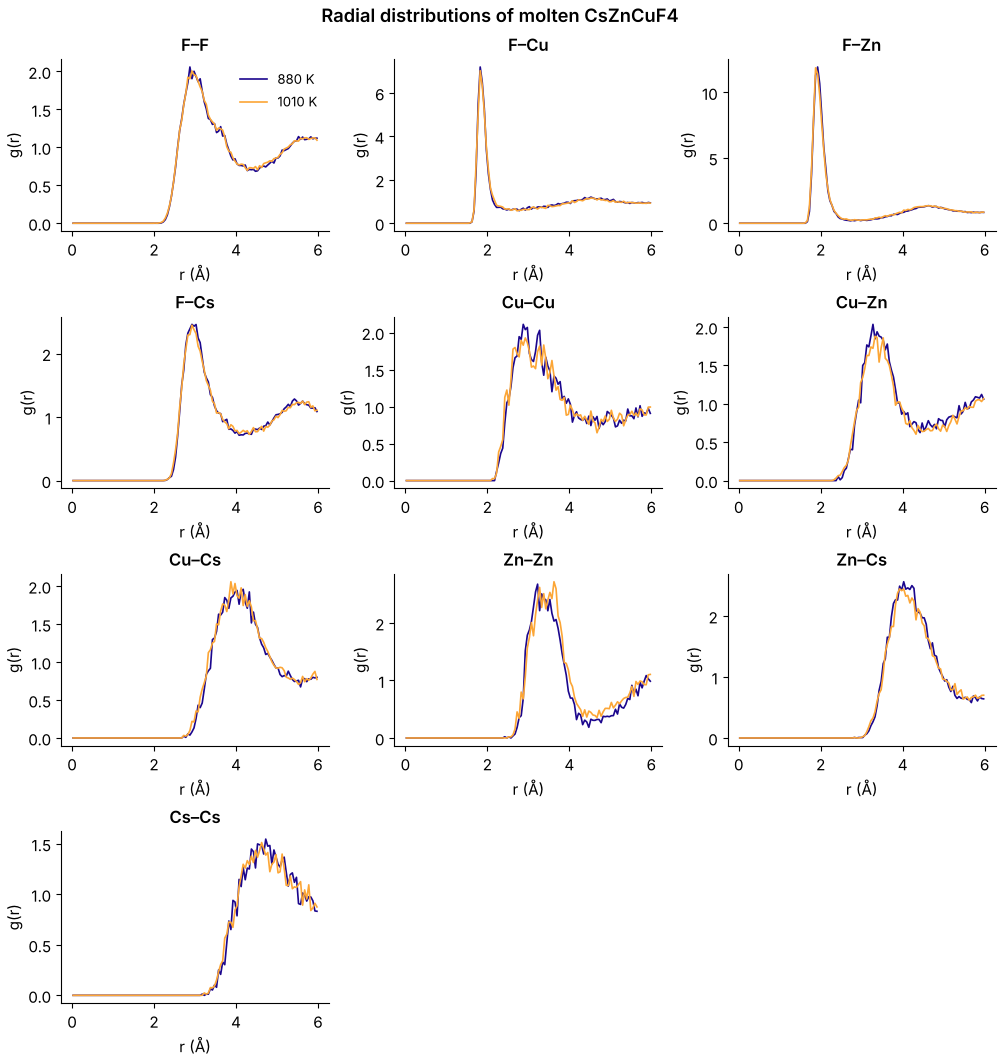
The radial distribution of each pair of elements in molten CsZnCuF4, at 880 and 1010 K.

The number of neighbours is the integral of 4πr²ρ g(r) out to the minimum after the first peak, on the finer steps. A peak under 0.8 doesn't count, and a pair is left out unless g(r), smoothed, then falls to under 1 and under 0.6 of the peak within the range gathered.

| T (K) | Pair | Peak (Å) | Height | Minimum (Å) | Of the second round the first | Of the first round the second |
| --- | --- | --- | --- | --- | --- | --- |
| 880 | F–F | 2.88 | 2.1 | 4.50 | 9.27 | 9.27 |
| 1010 | F–F | 2.93 | 2.0 | 4.35 | 8.56 | 8.56 |
| 880 | F–Cu | 1.83 | 7.2 | 2.80 | 0.73 | 2.91 |
| 1010 | F–Cu | 1.83 | 7.0 | 2.80 | 0.73 | 2.93 |
| 880 | F–Zn | 1.93 | 11.9 | 2.75 | 1.19 | 4.75 |
| 1010 | F–Zn | 1.88 | 11.9 | 2.95 | 1.21 | 4.82 |
| 880 | F–Cs | 2.93 | 2.5 | 4.15 | 1.96 | 7.83 |
| 1010 | F–Cs | 2.93 | 2.4 | 4.10 | 1.88 | 7.52 |
| 880 | Cu–Cu | 2.88 | 2.1 | 4.80 | 3.09 | 3.09 |
| 1010 | Cu–Cu | 2.93 | 1.9 | 4.70 | 2.87 | 2.87 |
| 880 | Cu–Zn | 3.28 | 2.0 | 4.45 | 2.21 | 2.21 |
| 1010 | Cu–Zn | 3.33 | 1.9 | 4.55 | 2.19 | 2.19 |
| 880 | Cu–Cs | 4.03 | 1.9 | 5.60 | 4.74 | 4.74 |
| 1010 | Cu–Cs | 3.88 | 2.1 | 5.55 | 4.70 | 4.70 |
| 880 | Zn–Zn | 3.23 | 2.7 | 4.50 | 2.40 | 2.40 |
| 1010 | Zn–Zn | 3.62 | 2.7 | 4.70 | 2.77 | 2.77 |
| 880 | Zn–Cs | 4.03 | 2.6 | 5.65 | 5.34 | 5.34 |
| 1010 | Zn–Cs | 3.93 | 2.4 | 5.65 | 5.18 | 5.18 |

## Diffusion

The mean squared displacement of F, in Å²:

| Time (ps) | 880 K | 1010 K |
| --- | --- | --- |
| 0.1 | 0.42 | 0.48 |
| 0.2 | 0.80 | 0.93 |
| 0.3 | 1.16 | 1.35 |
| 0.4 | 1.47 | 1.71 |
| 0.7 | 2.23 | 2.68 |
| 1.2 | 3.20 | 4.04 |
| 1.9 | 4.36 | 5.72 |
| 3.1 | 6.18 | 8.42 |
| 5.0 | 8.86 | 12.60 |
| 7.5 | 12.25 | 17.81 |
| 10.0 | 15.47 | 22.70 |
| 12.5 | 19.01 | 27.07 |
| 15.0 | 21.97 | 31.33 |
| 17.5 | 24.98 | 35.92 |
| 20.0 | 27.08 | 40.24 |

The mean squared displacement of Cu, in Å²:

| Time (ps) | 880 K | 1010 K |
| --- | --- | --- |
| 0.1 | 0.25 | 0.28 |
| 0.2 | 0.64 | 0.75 |
| 0.3 | 0.97 | 1.15 |
| 0.4 | 1.26 | 1.50 |
| 0.7 | 1.96 | 2.40 |
| 1.2 | 2.84 | 3.74 |
| 1.9 | 3.96 | 5.35 |
| 3.1 | 5.77 | 8.12 |
| 5.0 | 8.67 | 12.49 |
| 7.5 | 12.47 | 18.50 |
| 10.0 | 16.08 | 25.07 |
| 12.5 | 19.32 | 31.83 |
| 15.0 | 22.72 | 37.93 |
| 17.5 | 25.68 | 44.16 |
| 20.0 | 29.23 | 50.63 |

The mean squared displacement of Zn, in Å²:

| Time (ps) | 880 K | 1010 K |
| --- | --- | --- |
| 0.1 | 0.17 | 0.19 |
| 0.2 | 0.36 | 0.42 |
| 0.3 | 0.52 | 0.62 |
| 0.4 | 0.68 | 0.81 |
| 0.7 | 1.06 | 1.34 |
| 1.2 | 1.53 | 2.09 |
| 1.9 | 2.08 | 3.01 |
| 3.1 | 2.94 | 4.46 |
| 5.0 | 4.36 | 6.89 |
| 7.5 | 6.08 | 10.00 |
| 10.0 | 7.76 | 12.99 |
| 12.5 | 9.74 | 15.43 |
| 15.0 | 11.39 | 18.05 |
| 17.5 | 13.05 | 20.23 |
| 20.0 | 14.26 | 23.23 |

The mean squared displacement of Cs, in Å²:

| Time (ps) | 880 K | 1010 K |
| --- | --- | --- |
| 0.1 | 0.15 | 0.16 |
| 0.2 | 0.47 | 0.53 |
| 0.3 | 0.81 | 0.91 |
| 0.4 | 1.09 | 1.25 |
| 0.7 | 1.68 | 2.01 |
| 1.2 | 2.40 | 2.98 |
| 1.9 | 3.25 | 4.13 |
| 3.1 | 4.60 | 6.11 |
| 5.0 | 6.58 | 9.35 |
| 7.5 | 9.21 | 14.19 |
| 10.0 | 12.06 | 19.13 |
| 12.5 | 14.82 | 23.63 |
| 15.0 | 17.64 | 27.88 |
| 17.5 | 20.32 | 33.09 |
| 20.0 | 22.36 | 37.39 |

D is a sixth of the slope between a tenth and four tenths of the run, with an error from resampling the atoms. The table has it in 10⁻⁵ cm²/s, which is a tenth of an Å²/ps.

| Element | 880 K | 1010 K |
| --- | --- | --- |
| F | 2.06 ± 0.15 | 3.04 ± 0.16 |
| Cu | 2.26 ± 0.27 | 4.25 ± 0.42 |
| Zn | 1.13 ± 0.18 | 1.77 ± 0.18 |
| Cs | 1.79 ± 0.22 | 3.11 ± 0.39 |

## Ionic conductivity

If the ions moved independently with their nominal charges, σ would be Σ N q² D / (V kT), which is 16.02 S/cm when q is in e, D in Å²/ps, V in Å³ and kT in eV. At 880 K that is 16.02 × (128 × 1² × 0.2062 + 32 × 1² × 0.2256 + 32 × 2² × 0.1126 + 32 × 1² × 0.1789)/(4975 × 0.0758) = 2.28 S/cm. Ions that are bound in a complex move together and carry less. So the second value uses the growth of the squared total dipole, Σ q r, between 1 and 3 ps, in the place of 6 t Σ N q² D. Its error is from five blocks.

| T (K) | Independent (S/cm) | Dipole's growth over 6 t V (e²/Å ps) | Together (S/cm) |
| --- | --- | --- | --- |
| 880 | 2.28 ± 0.14 | 5.55e-3 ± 7.04e-4 | 1.17 ± 0.15 |
| 1010 | 3.12 ± 0.13 | 8.39e-3 ± 1.51e-3 | 1.54 ± 0.28 |

## Viscosity

The viscosity is V/kT times the integral of a shear stress's correlation with itself. Five independent shear stresses were followed, each in two halves of the run, and the error is the standard error of those ten. The table has the integral in mPa s against its upper limit.

| Limit (ps) | 880 K | 1010 K |
| --- | --- | --- |
| 0.2 | 0.95 ± 0.06 | 0.85 ± 0.04 |
| 0.4 | 1.28 ± 0.12 | 1.10 ± 0.09 |
| 0.6 | 1.48 ± 0.17 | 1.27 ± 0.13 |
| 0.8 | 1.70 ± 0.22 | 1.37 ± 0.14 |
| 1.0 | 1.88 ± 0.25 | 1.43 ± 0.16 |
| 1.2 | 2.06 ± 0.28 | 1.52 ± 0.17 |
| 1.4 | 2.16 ± 0.30 | 1.56 ± 0.18 |
| 1.6 | 2.28 ± 0.32 | 1.62 ± 0.21 |
| 1.8 | 2.33 ± 0.35 | 1.65 ± 0.24 |
| 2.0 | 2.40 ± 0.36 | 1.68 ± 0.25 |
| 2.2 | 2.45 ± 0.38 | 1.66 ± 0.25 |
| 2.4 | 2.50 ± 0.39 | 1.61 ± 0.25 |
| 2.6 | 2.53 ± 0.40 | 1.60 ± 0.28 |
| 2.8 | 2.55 ± 0.44 | 1.62 ± 0.31 |
| 3.0 | 2.56 ± 0.47 | 1.64 ± 0.33 |
| 3.2 | 2.58 ± 0.51 | 1.61 ± 0.36 |
| 3.4 | 2.54 ± 0.54 | 1.61 ± 0.37 |
| 3.6 | 2.51 ± 0.54 | 1.66 ± 0.38 |
| 3.8 | 2.53 ± 0.57 | 1.68 ± 0.40 |
| 4.0 | 2.54 ± 0.57 | 1.72 ± 0.42 |

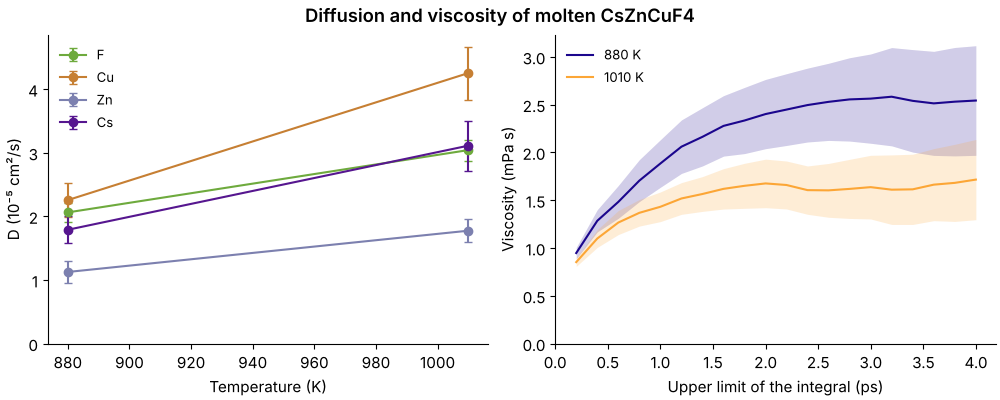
Each element's diffusion coefficient in molten CsZnCuF4 against temperature (left), and the Green–Kubo integral of its shear stress with its standard error (right). Its noise grows with the limit, so a viscosity is read from the first stretch that rises by under 15%, if there is one, and leaves out any later drift.

Noise grows with the limit, so the value taken is the mean over the first stretch, from 0.6, 1, 1.4 or 2 ps to twice that, in which the integral rises by under 15%. Half that stretch's change is added to its error in quadrature. Failing such a stretch the last is used, and gives only a lower limit if the rise is larger than the error. At 880 K it is 2.52 ± 0.47 mPa s, from 2 to 4 ps. At 1010 K it is 1.62 ± 0.25 mPa s, from 1.4 to 2.8 ps.
